# Elastic constants: Y2Ta2Po, polymorph S1

Y2Ta2Po is treated as an alloy, with no charges.

## Elastic constants of Y2Ta2Po, polymorph S1

The elastic tensor says how hard the crystal is to deform in each way, and so whether it is mechanically stable, how stiff a polycrystal or a film of it would be, and how fast sound travels in it. It is found here by straining the cell a little, relaxing the atoms and reading the stress.

### The set-up

The calculations are in VASP, with the projector augmented-wave method, plane waves up to 600 eV and r²SCAN+rVV10. The cell has 10 atoms, and its k-mesh is 14×10×6, centred on Γ. Since it is treated as a metal, as this cell has no gap at rest in this functional without spin polarisation, the levels are filled by linear tetrahedra, without Blöchl's correction and ignoring SIGMA, and the strains are twice the usual ones. Both lessen the swing of the shear constants with the mesh. There is no spin polarisation or spin–orbit coupling. Every distorted cell keeps that mesh and the same Fourier grids, of which the finer is 90×128×216, so that the errors of the grids cancel between cells. VASP calculates one fixed geometry at a time, which is called a point, and a quasi-Newton optimiser outside it moves the atoms between points, with a first guess at the curvatures that it corrects as it goes. The first point of a run starts from rough orbitals in PBE.

These settings move the minimum a little, so the cell was relaxed again, from where an earlier relaxation had ended, and then the atoms alone. The points' volumes were 263.79, 269.10, 263.88, 263.90, 263.90, 263.90 and 263.90 Å³. The second is a deliberate change, which tests the stress against the energy. A soft crystal's stress depends strongly on where its atoms sit, so the limit on forces is 3 meV/Å, or 6 after eight points. VASP's input for the last of these points was:

```
ENCUT = 600
PREC = Normal
LASPH = True
GGA_COMPAT = False
LMAXMIX = 6
LREAL = False
ISIF = 2
ALGO = Normal
EDIFF = 5e-07
NELM = 100
NELMIN = 5
NBANDS = 75
ISMEAR = -4
SIGMA = 0.03
NGXF = 90
NGYF = 128
NGZF = 216
NGX = 30
NGY = 40
NGZ = 72
AMIX = 0.4
AMIX_MAG = 0.6
BMIX_MAG = 0.3
AMIN = 0.1
METAGGA = R2SCAN
LUSE_VDW = True
IVDW_NL = 2
BPARAM = 11.95
CPARAM = 0.0093
```

At the first point the electrons settled in these cycles, whose columns are the step, the energy in eV, its change, the change of the band energy, the number of evaluations, and the residuals of the orbitals and of the density:

```
DAV:   1    -0.407312206131E+03   -0.40731E+03   -0.24606E+01 55672   0.184E+01    0.818E+01
DAV:   2    -0.405635479097E+03    0.16767E+01   -0.57190E+01 55584   0.151E+01    0.590E+01
DAV:   3    -0.406273660853E+03   -0.63818E+00   -0.36306E+01 58112   0.131E+01    0.244E+01
DAV:   4    -0.403921702771E+03    0.23520E+01   -0.23608E+01 57408   0.940E+00    0.762E+00
DAV:   5    -0.403972524110E+03   -0.50821E-01   -0.16271E+00 62064   0.401E+00    0.567E+00
DAV:   6    -0.403994853865E+03   -0.22330E-01   -0.68078E-02 60864   0.113E+00    0.680E+00
DAV:   7    -0.403991976531E+03    0.28773E-02   -0.74960E-03 61800   0.350E-01    0.536E+00
DAV:   8    -0.403990912900E+03    0.10636E-02   -0.28760E-02 50912   0.717E-01    0.174E+00
DAV:   9    -0.403991593728E+03   -0.68083E-03   -0.99454E-03 61880   0.361E-01    0.122E+00
DAV:  10    -0.403991114262E+03    0.47947E-03   -0.70021E-04 59688   0.124E-01    0.943E-01
DAV:  11    -0.403990644996E+03    0.46927E-03   -0.61931E-04 50112   0.988E-02    0.595E-01
DAV:  12    -0.403990400157E+03    0.24484E-03   -0.55144E-04 56024   0.921E-02    0.336E-01
DAV:  13    -0.403990383762E+03    0.16395E-04   -0.11068E-04 58368   0.389E-02    0.262E-01
DAV:  14    -0.403990313944E+03    0.69818E-04   -0.33823E-04 49280   0.763E-02    0.502E-02
DAV:  15    -0.403990319864E+03   -0.59197E-05   -0.44787E-05 59784   0.294E-02    0.155E-02
DAV:  16    -0.403990320033E+03   -0.16960E-06   -0.45220E-06 44896   0.913E-03
```

For each point the next listing has VASP's last cycle, its energy in eV and its stress, and then the largest force. The stress is in kbar, in the order xx, yy, zz, xy, yz, zx, and is positive in compression. Below, stresses are multiplied by −0.1, to be in GPa and positive in tension, and are put in the order xx, yy, zz, yz, xz, xy.

```
point 1
DAV:  16    -0.403990320033E+03   -0.16960E-06   -0.45220E-06 44896   0.913E-03
   1 F= -.40399032E+03 E0= -.40399032E+03  d E =0.000000E+00
  in kB       0.11724    -1.73930     0.26152     0.00000    -0.00000     0.00000
  largest force 58.1 meV/Å
point 2
DAV:  13    -0.403967166866E+03    0.21307E-06   -0.20224E-07 24624   0.640E-03
   1 F= -.40396717E+03 E0= -.40396717E+03  d E =0.000000E+00
  in kB     -15.80511   -16.65217   -14.15374     0.00000     0.00000     0.00000
  largest force 78.8 meV/Å
point 3
DAV:  11    -0.403992329875E+03   -0.21456E-06   -0.20626E-06 38528   0.739E-03
   1 F= -.40399233E+03 E0= -.40399233E+03  d E =0.000000E+00
  in kB      -1.38688    -0.79420    -0.47310     0.00000     0.00000     0.00000
  largest force 19.9 meV/Å
point 4
DAV:   7    -0.403992436493E+03    0.13431E-06   -0.31384E-07 27136   0.399E-03
   1 F= -.40399244E+03 E0= -.40399244E+03  d E =0.000000E+00
  in kB      -1.04046    -0.92544    -1.07307     0.00000    -0.00000     0.00000
  largest force 4.1 meV/Å
point 5
DAV:   5    -0.403992436124E+03    0.20809E-08   -0.91078E-08 22228   0.343E-03
   1 F= -.40399244E+03 E0= -.40399244E+03  d E =0.000000E+00
  in kB      -1.02528    -0.91453    -1.02912     0.00000     0.00000     0.00000
  largest force 3.6 meV/Å
point 6
DAV:   5    -0.403992436746E+03    0.10423E-07   -0.96393E-07 27924   0.602E-03
   1 F= -.40399244E+03 E0= -.40399244E+03  d E =0.000000E+00
  in kB      -1.04741    -0.99581    -1.04267     0.00000    -0.00000     0.00000
  largest force 2.9 meV/Å
point 7
DAV:   5    -0.403992436576E+03   -0.35008E-07   -0.19176E-07 21636   0.688E-03
   1 F= -.40399244E+03 E0= -.40399244E+03  d E =0.000000E+00
  in kB      -1.02238    -0.97382    -1.01849     0.00000     0.00000     0.00000
  largest force 5.0 meV/Å
```

The last point's cell, and its atoms' positions in Å and forces in eV/Å, follow. The atoms are in the order 4 Y, 4 Ta and 2 Po.

```
  volume of cell :      263.90
      direct lattice vectors                 reciprocal lattice vectors
     4.206162141 -0.000000000  0.000000000     0.237746422  0.047965002 -0.000000000
     0.000000000  0.000000000  6.018689922     0.000000000  0.000000000  0.166149114
     2.103081070-10.424267162  0.000000000    -0.000000000 -0.095930005  0.000000000

 POSITION                                       TOTAL-FORCE (eV/Angst)
 -----------------------------------------------------------------------------------
      2.10308     -8.16574      4.51402        -0.000000     -0.000496     -0.000000
      4.20616     -2.25853      1.50467        -0.000000      0.000496     -0.000000
      4.20616     -7.14391      1.50467        -0.000000     -0.001241     -0.000000
      2.10308     -3.28035      4.51402         0.000000      0.001241     -0.000000
      2.10308      0.00000      3.00934        -0.000000     -0.000000      0.000000
      2.10308      0.00000      0.00000        -0.000000     -0.000000      0.000000
      4.20616     -0.84934      4.51402        -0.000000      0.003364     -0.000000
      2.10308     -9.57492      1.50467         0.000000     -0.003364     -0.000000
      2.10308     -4.58299      1.50467        -0.000000      0.005026      0.000000
      4.20616     -5.84128      4.51402         0.000000     -0.005026      0.000000
 -----------------------------------------------------------------------------------
    total drift:                               -0.000000      0.000000      0.000000
```

This is the unstrained structure of polymorph S1. Reduced by its symmetry, with the conventional cell in Å and degrees and one atom of each site, it is:

```
Cmcm; a 4.206, b 20.849, c 6.019, α 90.0, β 90.0, γ 90.0
Y 4c 0.500 0.608 0.750
Y 4c 0.000 0.657 0.250
Ta 4b 0.500 0.000 0.500
Ta 4c 0.000 0.959 0.750
Po 4c 0.500 0.780 0.250
Y has 12 or 13 neighbours at 3.11–3.81 Å; Ta has 9 or 10 neighbours at 2.72–3.43 Å; Po has 6 neighbours at 3.13–3.31 Å.
```

Tensors and directions refer to the frame that has x along a, y along b and z along c. In it the conventional cell's vectors, in Å, are:

```
a = 4.2062 0.0000 0.0000
b = 0.0000 20.8485 0.0000
c = 0.0000 0.0000 6.0187
```

### The strained cells

Hooke's law in Voigt's notation is σ = C ε, where the indices 1 to 6 stand for xx, yy, zz, yz, xz and xy, and a shear is the engineering strain, twice the tensor's entry. The symmetry of this cell leaves 9 independent constants. Each strain gives six stresses, and 3 strains fix them all. Each is taken with both signs, and half the difference of the two stresses is used, which cancels the stress at rest and the term of second order. In each run the first point has the atoms carried along by the strain, and the later ones relax them at a fixed cell. The last geometry is calculated again, from its own orbitals, since the stress settles later than the energy. The forces' change between such repeats is their noise, and can take them a little over the limit.

Strain 1 is ε₁ = 2%, ε₄ = 3%.

```
point 1
DAV:  26    -0.403922716125E+03    0.10687E-06   -0.35288E-07 37160   0.654E-03
   1 F= -.40392272E+03 E0= -.40392272E+03  d E =0.000000E+00
  in kB     -29.06867   -12.41444   -13.97043    -0.00000    -9.26311     0.00000
  largest force 178.1 meV/Å
point 2
DAV:  11    -0.403931033162E+03   -0.44707E-06   -0.39494E-06 70872   0.879E-03
   1 F= -.40393103E+03 E0= -.40393103E+03  d E =0.000000E+00
  in kB     -26.12401   -11.76322   -13.65561    -0.00000    -8.34854     0.00000
  largest force 59.5 meV/Å
point 3
DAV:   8    -0.403931500665E+03   -0.30139E-06   -0.12924E-06 56656   0.644E-03
   1 F= -.40393150E+03 E0= -.40393150E+03  d E =0.000000E+00
  in kB     -25.31524   -11.59961   -13.49773    -0.00000    -8.33637     0.00000
  largest force 10.3 meV/Å
point 4
DAV:   6    -0.403931518914E+03   -0.27260E-06   -0.38305E-06 78752   0.894E-03
   1 F= -.40393152E+03 E0= -.40393152E+03  d E =0.000000E+00
  in kB     -25.30867   -11.70573   -13.50700    -0.00000    -8.31141     0.00000
  largest force 2.5 meV/Å
point 5
DAV:  14    -0.403931518681E+03    0.32342E-08   -0.53081E-09 34836   0.881E-04
   1 F= -.40393152E+03 E0= -.40393152E+03  d E =0.000000E+00
  in kB     -25.27187   -11.65301   -13.46917    -0.00000    -8.32636     0.00000
  largest force 2.3 meV/Å
```

The last point's cell, positions and forces are:

```
  volume of cell :      269.11
      direct lattice vectors                 reciprocal lattice vectors
     4.290285300  0.000000010 -0.000000000     0.233084732  0.047975797 -0.000719637
    -0.000000000  0.090280300  6.018689900     0.000000000 -0.002492797  0.166186507
     2.145142675-10.424267195 -0.156364000     0.000000000 -0.095951594  0.001439273

 POSITION                                       TOTAL-FORCE (eV/Angst)
 -----------------------------------------------------------------------------------
      2.14514     -8.08492      4.37305        -0.000000      0.000381      0.000182
      4.29029     -2.24907      1.48927         0.000000     -0.000381     -0.000182
      4.29029     -7.14352      1.37603        -0.000000      0.001013     -0.001134
      2.14514     -3.19047      4.48629         0.000000     -0.001013      0.001134
      2.14514      0.04514      3.00934         0.000000      0.000000     -0.000000
      2.14514      0.00000     -0.00000         0.000000      0.000000     -0.000000
      4.29029     -0.75000      4.50992         0.000000     -0.000981     -0.002083
      2.14514     -9.58398      1.35241        -0.000000      0.000981      0.002083
      2.14514     -4.56207      1.44574        -0.000000      0.001121     -0.000581
      4.29029     -5.77192      4.41659         0.000000     -0.001121      0.000581
 -----------------------------------------------------------------------------------
    total drift:                               -0.000000      0.000000      0.000000
```

Strain 1 reversed is ε₁ = −2%, ε₄ = −3%.

```
point 1
DAV:  24    -0.403918288495E+03    0.98895E-07   -0.21647E-07 37768   0.422E-03
   1 F= -.40391829E+03 E0= -.40391829E+03  d E =0.000000E+00
  in kB      29.85655    11.97431    14.39557     0.00000     9.95463    -0.00000
  largest force 182.5 meV/Å
point 2
DAV:  12    -0.403927085268E+03   -0.38544E-06   -0.30362E-07 41712   0.567E-03
   1 F= -.40392709E+03 E0= -.40392709E+03  d E =0.000000E+00
  in kB      25.98797    11.05914    14.14943     0.00000     9.42449    -0.00000
  largest force 65.9 meV/Å
point 3
DAV:   9    -0.403927842532E+03    0.42039E-06   -0.30572E-06 75168   0.105E-02
   1 F= -.40392784E+03 E0= -.40392784E+03  d E =0.000000E+00
  in kB      24.57417    11.07163    13.85608     0.00000     9.42814    -0.00000
  largest force 10.0 meV/Å
point 4
DAV:   5    -0.403927864667E+03    0.29528E-06   -0.34254E-06 70808   0.108E-02
   1 F= -.40392786E+03 E0= -.40392786E+03  d E =0.000000E+00
  in kB      24.67107    11.19918    13.89308     0.00000     9.46028    -0.00000
  largest force 1.9 meV/Å
point 5
DAV:  14    -0.403927864935E+03   -0.28631E-08   -0.49666E-09 34860   0.939E-04
   1 F= -.40392786E+03 E0= -.40392786E+03  d E =0.000000E+00
  in kB      24.62075    11.14214    13.84612     0.00000     9.45533    -0.00000
  largest force 1.5 meV/Å
```

The last point's cell, positions and forces are:

```
  volume of cell :      258.56
      direct lattice vectors                 reciprocal lattice vectors
     4.122038900  0.000000010  0.000000000     0.242598390  0.047975797  0.000719637
    -0.000000000 -0.090280300  6.018689900    -0.000000000  0.002492797  0.166186507
     2.061019475-10.424267195  0.156364000     0.000000000 -0.095951594 -0.001439273

 POSITION                                       TOTAL-FORCE (eV/Angst)
 -----------------------------------------------------------------------------------
      2.06102     -8.24528      4.65911         0.000000     -0.000297      0.000664
      4.12204     -2.26927      1.51594        -0.000000      0.000297     -0.000664
      4.12204     -7.14627      1.63396         0.000000     -0.001142     -0.000003
      2.06102     -3.36827      4.54109        -0.000000      0.001142      0.000003
      2.06102     -0.04514      3.00934         0.000000     -0.000000      0.000000
      2.06102      0.00000      0.00000         0.000000     -0.000000      0.000000
      4.12204     -0.95096      4.51648         0.000000     -0.000467      0.001045
      2.06102     -9.56359      1.65858        -0.000000      0.000467     -0.001045
      2.06102     -4.60477      1.56443        -0.000000      0.001344     -0.000676
      4.12204     -5.90978      4.61063         0.000000     -0.001344      0.000676
 -----------------------------------------------------------------------------------
    total drift:                               -0.000000      0.000000      0.000000
```

Strain 2 is ε₂ = 2%, ε₅ = 3%.

```
point 1
DAV:  18    -0.403921307629E+03    0.23514E-06   -0.55963E-07 43384   0.546E-03
   1 F= -.40392131E+03 E0= -.40392131E+03  d E =0.000000E+00
  in kB     -11.76182   -26.13218    -9.76672     0.00000    -0.00000   -11.58088
  largest force 136.9 meV/Å
point 2
DAV:   9    -0.403929813681E+03    0.23544E-06   -0.42783E-06 72600   0.102E-02
   1 F= -.40392981E+03 E0= -.40392981E+03  d E =0.000000E+00
  in kB     -10.41746   -21.69993    -8.58161     0.00000    -0.00000   -11.48530
  largest force 21.2 meV/Å
point 3
DAV:   8    -0.403930040928E+03    0.13835E-06   -0.74145E-07 41592   0.765E-03
   1 F= -.40393004E+03 E0= -.40393004E+03  d E =0.000000E+00
  in kB     -10.32897   -20.93712    -8.35979     0.00000    -0.00000   -11.47696
  largest force 2.3 meV/Å
point 4
DAV:   5    -0.403930040974E+03   -0.96879E-08   -0.81870E-08 35224   0.370E-03
   1 F= -.40393004E+03 E0= -.40393004E+03  d E =0.000000E+00
  in kB     -10.35765   -20.95836    -8.38747     0.00000    -0.00000   -11.47707
  largest force 2.6 meV/Å
```

The last point's cell, positions and forces are:

```
  volume of cell :      269.11
      direct lattice vectors                 reciprocal lattice vectors
     4.206162100  0.000000010  0.063092400     0.237799929  0.047024513 -0.003566997
     0.090280300  0.000000000  6.018689900    -0.002492796 -0.000000000  0.166186507
     2.103081075-10.632752495  0.031546200     0.000000000 -0.094049024 -0.000000000

 POSITION                                       TOTAL-FORCE (eV/Angst)
 -----------------------------------------------------------------------------------
      2.17079     -8.35554      4.54556        -0.000000      0.001105     -0.000000
      4.22873     -2.27722      1.56776         0.000000     -0.001105      0.000000
      4.22873     -7.29257      1.56776         0.000000     -0.000099      0.000000
      2.17079     -3.34018      4.54556        -0.000000      0.000099      0.000000
      2.14822      0.00000      3.04089        -0.000000      0.000000     -0.000000
      2.10308      0.00000      0.03155        -0.000000      0.000000     -0.000000
      4.27387     -0.86112      4.57711         0.000000     -0.000670      0.000000
      2.12565     -9.77163      1.53622        -0.000000      0.000670      0.000000
      2.12565     -4.64185      1.53622        -0.000000      0.002601     -0.000000
      4.27387     -5.99091      4.57711         0.000000     -0.002601      0.000000
 -----------------------------------------------------------------------------------
    total drift:                               -0.000000      0.000000      0.000000
```

Strain 2 reversed is ε₂ = −2%, ε₅ = −3%.

```
point 1
DAV:  16    -0.403917171885E+03   -0.16615E-06   -0.33122E-07 45464   0.425E-03
   1 F= -.40391717E+03 E0= -.40391717E+03  d E =0.000000E+00
  in kB      13.17230    27.51248     9.53144    -0.00000     0.00000    11.78617
  largest force 161.5 meV/Å
point 2
DAV:  10    -0.403925054891E+03   -0.70213E-08   -0.47803E-07 46512   0.393E-03
   1 F= -.40392505E+03 E0= -.40392505E+03  d E =0.000000E+00
  in kB      12.53727    22.93684     8.12682    -0.00000     0.00000    11.85289
  largest force 12.5 meV/Å
point 3
DAV:   6    -0.403925153288E+03   -0.17907E-06   -0.47931E-06 83032   0.102E-02
   1 F= -.40392515E+03 E0= -.40392515E+03  d E =0.000000E+00
  in kB      12.67214    22.52160     7.98118    -0.00000     0.00000    11.85793
  largest force 2.4 meV/Å
point 4
DAV:   5    -0.403925153332E+03   -0.26663E-07   -0.66136E-08 35352   0.310E-03
   1 F= -.40392515E+03 E0= -.40392515E+03  d E =0.000000E+00
  in kB      12.67724    22.54931     7.98951    -0.00000     0.00000    11.85688
  largest force 3.6 meV/Å
```

The last point's cell, positions and forces are:

```
  volume of cell :      258.56
      direct lattice vectors                 reciprocal lattice vectors
     4.206162100  0.000000010 -0.063092400     0.237799929  0.048943880  0.003566997
    -0.090280300 -0.000000000  6.018689900     0.002492796  0.000000000  0.166186507
     2.103081075-10.215781895 -0.031546200     0.000000000 -0.097887759  0.000000000

 POSITION                                       TOTAL-FORCE (eV/Angst)
 -----------------------------------------------------------------------------------
      2.03537     -7.97604      4.48247         0.000000     -0.001053     -0.000000
      4.18359     -2.23974      1.44158        -0.000000      0.001053      0.000000
      4.18359     -6.99764      1.44158         0.000000     -0.001731      0.000000
      2.03537     -3.21814      4.48247        -0.000000      0.001731      0.000000
      2.05794      0.00000      2.97780        -0.000000     -0.000000     -0.000000
      2.10308      0.00000     -0.03155        -0.000000      0.000000     -0.000000
      4.13845     -0.83326      4.45093        -0.000000      0.001703     -0.000000
      2.08051     -9.38252      1.47313         0.000000     -0.001703     -0.000000
      2.08051     -4.51904      1.47313         0.000000     -0.003600     -0.000000
      4.13845     -5.69674      4.45093        -0.000000      0.003600      0.000000
 -----------------------------------------------------------------------------------
    total drift:                               -0.000000      0.000000      0.000000
```

Strain 3 is ε₃ = 2%, ε₆ = 3%.

```
point 1
DAV:  25    -0.403906415538E+03    0.11179E-06   -0.27035E-06 41512   0.767E-03
   1 F= -.40390642E+03 E0= -.40390642E+03  d E =0.000000E+00
  in kB     -13.60417    -8.57767   -30.52295   -14.28124     0.00000     0.00000
  largest force 122.9 meV/Å
point 2
DAV:   9    -0.403909864255E+03   -0.30595E-08   -0.13667E-06 36792   0.700E-03
   1 F= -.40390986E+03 E0= -.40390986E+03  d E =0.000000E+00
  in kB     -13.19998    -7.42191   -30.00747   -13.34647     0.00000     0.00000
  largest force 17.2 meV/Å
point 3
DAV:   7    -0.403909936856E+03   -0.23407E-07   -0.80028E-07 31400   0.590E-03
   1 F= -.40390994E+03 E0= -.40390994E+03  d E =0.000000E+00
  in kB     -13.04116    -7.23993   -29.93902   -13.27002     0.00000     0.00000
  largest force 4.7 meV/Å
point 4
DAV:   5    -0.403909939629E+03    0.42135E-07   -0.13856E-06 35488   0.913E-03
   1 F= -.40390994E+03 E0= -.40390994E+03  d E =0.000000E+00
  in kB     -12.96000    -7.14345   -29.89645   -13.26351     0.00000     0.00000
  largest force 2.4 meV/Å
point 5
DAV:  14    -0.403909939710E+03    0.35616E-08   -0.59008E-09 22416   0.908E-04
   1 F= -.40390994E+03 E0= -.40390994E+03  d E =0.000000E+00
  in kB     -12.98727    -7.18528   -29.93313   -13.26376     0.00000     0.00000
  largest force 2.9 meV/Å
```

The last point's cell, positions and forces are:

```
  volume of cell :      269.11
      direct lattice vectors                 reciprocal lattice vectors
     4.206162100  0.063092400  0.000000000     0.237080293  0.044408799 -0.000000000
     0.000000000  0.000000000  6.139063700    -0.000000000  0.000000000  0.162891289
     1.946717100-10.392721000  0.000000000     0.001439273 -0.095951594  0.000000000

 POSITION                                       TOTAL-FORCE (eV/Angst)
 -----------------------------------------------------------------------------------
      1.99352     -8.14279      4.60430        -0.000709      0.000260     -0.000000
      4.15936     -2.18684      1.53477         0.000709     -0.000260     -0.000000
      4.08438     -7.08198      1.53477         0.000399      0.000673     -0.000000
      2.06850     -3.24764      4.60430        -0.000399     -0.000673     -0.000000
      2.10308      0.03155      3.06953        -0.000000     -0.000000     -0.000000
      2.10308      0.03155      0.00000        -0.000000     -0.000000     -0.000000
      4.19518     -0.77949      4.60430         0.000026      0.000979      0.000000
      1.95770     -9.55014      1.53477        -0.000026     -0.000979      0.000000
      2.03889     -4.54768      1.53477         0.001877     -0.002165      0.000000
      4.11399     -5.78195      4.60430        -0.001877      0.002165     -0.000000
 -----------------------------------------------------------------------------------
    total drift:                               -0.000000      0.000000      0.000000
```

Strain 3 reversed is ε₃ = −2%, ε₆ = −3%.

```
point 1
DAV:  24    -0.403899887735E+03    0.17004E-06   -0.18157E-06 39104   0.620E-03
   1 F= -.40389989E+03 E0= -.40389989E+03  d E =0.000000E+00
  in kB      15.00655    10.26872    33.49452    15.26611     0.00000     0.00000
  largest force 116.1 meV/Å
point 2
DAV:   9    -0.403904191509E+03   -0.32177E-06   -0.17862E-06 40256   0.778E-03
   1 F= -.40390419E+03 E0= -.40390419E+03  d E =0.000000E+00
  in kB      14.79674     9.27382    32.50032    14.15960     0.00000     0.00000
  largest force 15.7 meV/Å
point 3
DAV:   7    -0.403904266789E+03   -0.18885E-07   -0.83314E-07 30240   0.685E-03
   1 F= -.40390427E+03 E0= -.40390427E+03  d E =0.000000E+00
  in kB      14.66072     9.17049    32.41168    14.09343     0.00000     0.00000
  largest force 2.5 meV/Å
point 4
DAV:   5    -0.403904266775E+03   -0.41371E-07   -0.95138E-08 23256   0.355E-03
   1 F= -.40390427E+03 E0= -.40390427E+03  d E =0.000000E+00
  in kB      14.66034     9.16751    32.41316    14.09313     0.00000     0.00000
  largest force 3.2 meV/Å
```

The last point's cell, positions and forces are:

```
  volume of cell :      258.56
      direct lattice vectors                 reciprocal lattice vectors
     4.206162100 -0.063092400  0.000000000     0.238519566  0.051542797 -0.000000000
     0.000000000  0.000000000  5.898316100     0.000000000  0.000000000  0.169539913
     2.259445100-10.455813400  0.000000000    -0.001439273 -0.095951594  0.000000000

 POSITION                                       TOTAL-FORCE (eV/Angst)
 -----------------------------------------------------------------------------------
      2.21382     -8.18602      4.42374         0.000254     -0.000484      0.000000
      4.25179     -2.33288      1.47458        -0.000254      0.000484     -0.000000
      4.33289     -7.21419      1.47458         0.000325     -0.002297     -0.000000
      2.13272     -3.30472      4.42374        -0.000325      0.002297      0.000000
      2.10308     -0.03155      2.94916        -0.000000     -0.000000     -0.000000
      2.10308     -0.03155      0.00000        -0.000000     -0.000000      0.000000
      4.21395     -0.91687      4.42374        -0.000099     -0.003213      0.000000
      2.25166     -9.60204      1.47458         0.000099      0.003213     -0.000000
      2.16931     -4.61838      1.47458        -0.002942      0.001157      0.000000
      4.29629     -5.90053      4.42374         0.002942     -0.001157      0.000000
 -----------------------------------------------------------------------------------
    total drift:                                0.000000      0.000000      0.000000
```

### From the stresses to their changes

With a finite basis, VASP's normal stresses carry an offset, which its energies don't, and which falls as one over the volume. It can be read from any strain that changes the volume, provided that both its cells settled and stayed in the same state. Between the two signs, Simpson's rule gives the work per volume as (σ₊ + 4σ₀ + σ₋)·ε/3, and the excess of that over the rise in energy per volume, divided by the change in relative volume, is the offset.

| strain | work (MPa) | rise in energy (MPa) | change in relative volume | offset (GPa) |
| --- | --- | --- | --- | --- |
| 1 | 2.03 | -2.22 | 0.040 | 0.106 |
| 2 | 1.16 | -2.97 | 0.040 | 0.103 |
| 3 | 0.23 | -3.44 | 0.040 | 0.092 |

Their median, 0.103 GPa, times the unstrained volume over the cell's own, is taken off every normal stress from here on. The values span 0.014 GPa. That leaves the unstrained cell with a stress of -0.001 -0.006 -0.001 0.000 0.000 0.000 GPa.

Strain 1. Less the offset, the relaxed stress is 2.426 1.064 1.246 0.833 0.000 0.000 GPa, and the opposite strain's -2.567 -1.219 -1.490 -0.946 0.000 0.000. Half their difference is 2.497 1.142 1.368 0.889 0.000 0.000 GPa. From the first points, with the atoms clamped, it is 2.948 1.222 1.420 0.961 0.000 0.000 GPa. The atoms relaxed away from where the strain put them. Taking half the difference between the two signs, the root mean square and the largest shift of each element are, in mÅ: Y 27.4 and 30.4; Ta 24.1 and 34.1; Po 9.5 and 9.5.

Strain 2. Less the offset, the relaxed stress is 0.935 1.995 0.738 0.000 1.148 0.000 GPa, and the opposite strain's -1.373 -2.360 -0.904 0.000 -1.186 0.000. Half their difference is 1.154 2.177 0.821 0.000 1.167 0.000 GPa. From the first points, with the atoms clamped, it is 1.249 2.684 0.967 0.000 1.168 0.000 GPa. The atoms relaxed away from where the strain put them. Taking half the difference between the two signs, the root mean square and the largest shift of each element are, in mÅ: Y 19.0 and 26.4; Ta 2.2 and 3.1; Po 30.3 and 30.3.

Strain 3. Less the offset, the relaxed stress is 1.198 0.617 2.892 0.000 0.000 1.326 GPa, and the opposite strain's -1.571 -1.022 -3.347 0.000 0.000 -1.409. Half their difference is 1.384 0.820 3.119 0.000 0.000 1.368 GPa. From the first points, with the atoms clamped, it is 1.433 0.944 3.203 0.000 0.000 1.477 GPa. The atoms relaxed away from where the strain put them. Taking half the difference between the two signs, the root mean square and the largest shift of each element are, in mÅ: Y 16.6 and 17.4; Ta 4.6 and 6.5; Po 5.2 and 5.2.

### Checks

The energies give a second estimate of each strain's stiffness, ε·Cε/|ε|², which owes nothing to the stresses. It can be much noisier, since the number of plane waves changes in steps with the cell, and so is only a check against gross errors. The sag is the work done on a cell, by the trapezoid rule, less its rise in energy, as a mean over the two signs. It is near zero if the response is linear, and large if the atoms or electrons fell into another state.

| strain | stiffness from the stresses (GPa) | from the energies (GPa) | mean sag (meV/atom) | largest shift of an atom (mÅ) | largest stress that the fit misses (GPa) |
| --- | --- | --- | --- | --- | --- |
| 1 | 58.9 | 58.6 | 0.034 | 35.4 | 0.008 |
| 2 | 60.4 | 60.6 | -0.015 | 32.8 | 0.006 |
| 3 | 79.6 | 79.7 | -0.016 | 20.8 | 0.008 |

To test the strain's size, strain 3 was repeated at half of it.

For ε₃ = 1%, ε₆ = 1.5%, the points were:

```
point 1
DAV:  24    -0.403970464244E+03   -0.36366E-06   -0.42089E-06 45544   0.860E-03
   1 F= -.40397046E+03 E0= -.40397046E+03  d E =0.000000E+00
  in kB      -7.78696    -5.17734   -16.48283    -7.25172     0.00000     0.00000
  largest force 60.3 meV/Å
point 2
DAV:   8    -0.403971349377E+03   -0.63632E-07   -0.16841E-06 33552   0.856E-03
   1 F= -.40397135E+03 E0= -.40397135E+03  d E =0.000000E+00
  in kB      -7.61927    -4.60783   -16.22753    -6.78069     0.00000     0.00000
  largest force 6.1 meV/Å
point 3
DAV:   6    -0.403971361482E+03   -0.23654E-06   -0.11282E-06 35440   0.635E-03
   1 F= -.40397136E+03 E0= -.40397136E+03  d E =0.000000E+00
  in kB      -7.53407    -4.53796   -16.17222    -6.75428     0.00000     0.00000
  largest force 3.8 meV/Å
point 4
DAV:   5    -0.403971359838E+03   -0.23781E-07   -0.24721E-06 43184   0.921E-03
   1 F= -.40397136E+03 E0= -.40397136E+03  d E =0.000000E+00
  in kB      -7.40047    -4.37080   -16.09835    -6.73891     0.00000     0.00000
  largest force 3.1 meV/Å
point 5
DAV:  14    -0.403971363876E+03   -0.29177E-08   -0.10473E-08 22404   0.141E-03
   1 F= -.40397136E+03 E0= -.40397136E+03  d E =0.000000E+00
  in kB      -7.44849    -4.46677   -16.14948    -6.74418     0.00000     0.00000
  largest force 1.6 meV/Å
point 6
DAV:  14    -0.403971363854E+03   -0.18481E-08   -0.24383E-09 21732   0.595E-04
   1 F= -.40397136E+03 E0= -.40397136E+03  d E =0.000000E+00
  in kB      -7.44022    -4.45796   -16.14132    -6.74423     0.00000     0.00000
  largest force 1.8 meV/Å
```

For ε₃ = −1%, ε₆ = −1.5%, the points were:

```
point 1
DAV:  26    -0.403969711931E+03    0.42477E-06   -0.23372E-06 42136   0.764E-03
   1 F= -.40396971E+03 E0= -.40396971E+03  d E =0.000000E+00
  in kB       6.53188     4.16532    15.59561     7.45848     0.00000     0.00000
  largest force 59.0 meV/Å
point 2
DAV:   8    -0.403970698697E+03   -0.54821E-07   -0.20970E-06 36968   0.954E-03
   1 F= -.40397070E+03 E0= -.40397070E+03  d E =0.000000E+00
  in kB       6.48086     3.71053    15.21201     6.93523     0.00000     0.00000
  largest force 7.5 meV/Å
point 3
DAV:   5    -0.403970716629E+03    0.38062E-06   -0.43382E-06 52720   0.126E-02
   1 F= -.40397072E+03 E0= -.40397072E+03  d E =0.000000E+00
  in kB       6.40496     3.61405    15.17703     6.90753     0.00000     0.00000
  largest force 2.9 meV/Å
point 4
DAV:   5    -0.403970716781E+03   -0.26972E-07   -0.86615E-08 23244   0.467E-03
   1 F= -.40397072E+03 E0= -.40397072E+03  d E =0.000000E+00
  in kB       6.38587     3.62374    15.16762     6.91077     0.00000     0.00000
  largest force 2.4 meV/Å
```

Less the offset, the relaxed stress is 0.642 0.344 1.512 0.000 0.000 0.674 GPa, and the opposite strain's -0.743 -0.467 -1.621 0.000 0.000 -0.691. Half their difference is 0.692 0.405 1.566 0.000 0.000 0.683 GPa. Doubled, that is 1.385 0.810 3.133 0.000 0.000 1.365 GPa, against the whole strain's 1.384 0.820 3.119 0.000 0.000 1.368. The difference has a part of 0.0014 GPa that is common to the three normal stresses, and at most 0.0121 GPa besides. The first is read as noise in the pressure, which any strain would have, and over a normal strain of 2% it is 0.07 GPa in a constant. The second holds noise as well as any curvature, and over the whole strain's smallest component, 2%, it is 0.61 GPa.

### The tensor

A least-squares fit of a tensor with the crystal's symmetry to all these stresses has 3 to spare. It leaves at most 0.42 GPa unexplained in a constant, and a standard deviation of 0.42 GPa. With the atoms relaxed it is, in GPa:

```
   124.8     57.4     68.8      0.0      0.0      0.0
    57.4    108.9     41.0      0.0      0.0      0.0
    68.8     41.0    156.0      0.0      0.0      0.0
     0.0      0.0      0.0     29.6      0.0      0.0
     0.0      0.0      0.0      0.0     38.9      0.0
     0.0      0.0      0.0      0.0      0.0     45.6
```

With the atoms clamped it is:

```
   147.4     61.8     71.3      0.0      0.0      0.0
    61.8    134.2     47.8      0.0      0.0      0.0
    71.3     47.8    160.1      0.0      0.0      0.0
     0.0      0.0      0.0     32.0      0.0      0.0
     0.0      0.0      0.0      0.0     38.9      0.0
     0.0      0.0      0.0      0.0      0.0     49.2
```

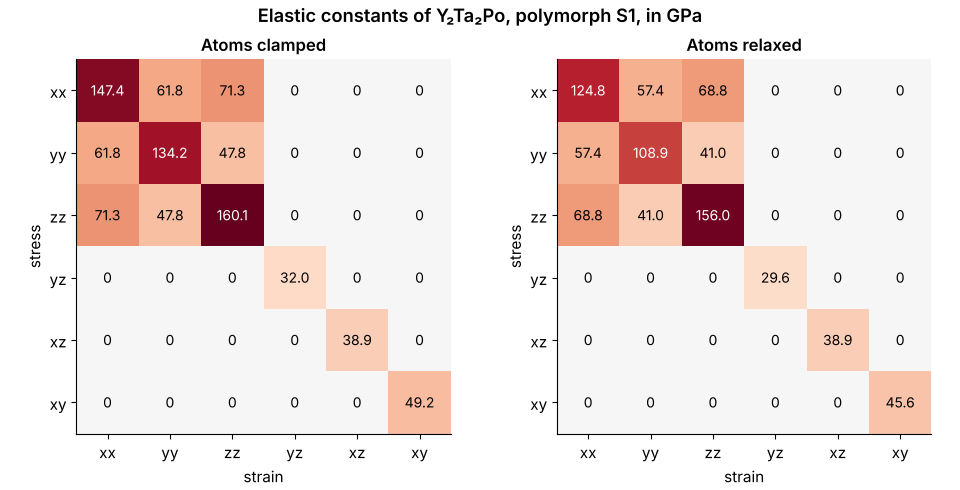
The elastic constants of polymorph S1 in GPa, with the atoms carried along by the strain (left) and after they relax (right). The atoms' own relaxation lowers the six diagonal constants by up to 19%.

The error bar of a constant is taken as the root of the summed squares of the fit's scatter and the change with the size of the strain, which is √(0.42² + 0.61²) = 0.74 GPa. A constant with an index of 1, 2 or 3 also has the noise in the pressure, which makes √(0.74² + 0.07²) = 0.74 GPa. It covers those alone, as far as the runs here test them. It leaves out the k-mesh, which wasn't tested, the cutoff, the Fourier grids, the limit on forces, the stress left in the unstrained cell, the functional's error and the effect of temperature.

A crystal is mechanically stable if every strain costs energy, which needs all six eigenvalues to be positive in Kelvin's form, where each shear's row and column is multiplied by √2. They are 54.8, 59.3, 77.8, 89.6, 91.2 and 245.3 GPa. It is mechanically stable, since the tensor's least eigenvalue is 54.8 GPa, for a strain in the proportions ε₁ = 1, ε₂ = −0.79, ε₃ = −0.36. This tests uniform strains only. The atoms relax within each strained cell's own size and symmetry, so an unstable vibration need not show.

### A polycrystal's moduli

The compliance is the tensor's inverse. In 1/TPa it is:

```
   12.70    -5.09    -4.26     0.00     0.00     0.00
   -5.09    12.23    -0.97     0.00     0.00     0.00
   -4.26    -0.97     8.55     0.00     0.00     0.00
    0.00     0.00     0.00    33.74     0.00     0.00
    0.00     0.00     0.00     0.00    25.71     0.00
    0.00     0.00     0.00     0.00     0.00    21.93
```

Voigt's bound gives every grain the same strain. With A = C₁₁ + C₂₂ + C₃₃ = 389.7, B = C₁₂ + C₁₃ + C₂₃ = 167.2 and D = C₄₄ + C₅₅ + C₆₆ = 114.1 GPa, the bulk modulus is (A + 2B)/9 = 80.5 GPa and the shear modulus (A − B + 3D)/15 = 37.7 GPa. Reuss's bound gives every grain the same stress. The same sums of the compliance are A′ = 33.48, B′ = -10.33 and D′ = 81.39 per TPa, so the bulk modulus is 1/(A′ + 2B′) = 77.9 GPa and the shear modulus 15/(4A′ − 4B′ + 3D′) = 35.8 GPa.

Hill's means of the two bounds are K = 79.2 GPa and G = 36.7 GPa. Young's modulus is then 9KG/(3K + G) = 95.4 GPa, and Poisson's ratio (3K − 2G)/(6K + 2G) = 0.299. The universal index of anisotropy comes from the ratios of the bounds, as 5 × 37.655/35.765 + 80.456/77.931 − 6 = 0.30, where an isotropic solid has 0.

Pugh's ratio K/G is 2.16. The larger it is, the more easily the crystal shears for its resistance to compression.

### How it depends on direction

Written with four indices, C_ijkl is the entry of Voigt's matrix, and S_ijkl is that of the compliance above, halved for each of its two pairs of indices that is a shear. Along a unit vector n, Young's modulus is 1/(S_ijkl n_i n_j n_k n_l), and the linear compressibility, by which a pressure shortens that direction, is S_ijkk n_i n_j. The shear modulus and Poisson's ratio also depend on a second direction at right angles, so the table has their ranges. The squares of the three sound speeds are the eigenvalues of C_ijkl n_j n_l over the density. The directions are those of the conventional cell.

| direction | Young's modulus (GPa) | linear compressibility (1/TPa) | shear modulus (GPa) | Poisson's ratio | sound speeds (km/s) |
| --- | --- | --- | --- | --- | --- |
| [1 0 0] | 78.7 | 3.35 | 38.9 to 45.6 | 0.34 to 0.40 | 2.03, 2.20, 3.64 |
| [0 1 0] | 81.7 | 6.17 | 29.6 to 45.6 | 0.08 to 0.42 | 1.77, 2.20, 3.40 |
| [0 0 1] | 117.0 | 3.31 | 29.6 to 38.9 | 0.11 to 0.50 | 1.77, 2.03, 4.07 |
| [1 1 0] | 85.1 | 6.06 | 29.9 to 41.8 | 0.09 to 0.39 | 1.78, 2.12, 3.46 |
| [1 0 1] | 110.9 | 3.32 | 33.5 to 34.1 | 0.26 to 0.37 | 1.92, 1.95, 3.97 |
| [0 1 1] | 78.5 | 5.95 | 32.7 to 45.0 | 0.14 to 0.39 | 1.90, 2.19, 3.38 |
| [1 1 1] | 81.5 | 5.86 | 32.9 to 41.6 | 0.15 to 0.37 | 1.91, 2.11, 3.44 |

Over all directions, given as Cartesian unit vectors, Young's modulus runs from 74.3 GPa along (0.00, 0.82, -0.58) to 117.0 GPa along (0.00, 0.00, 1.00), and the linear compressibility runs from 3.31 per TPa along (0.00, 0.00, 1.00) to 6.17 per TPa along (0.00, 1.00, 0.00). The shear modulus runs from 27.9 to 45.6 GPa, and Poisson's ratio from 0.08 to 0.50.

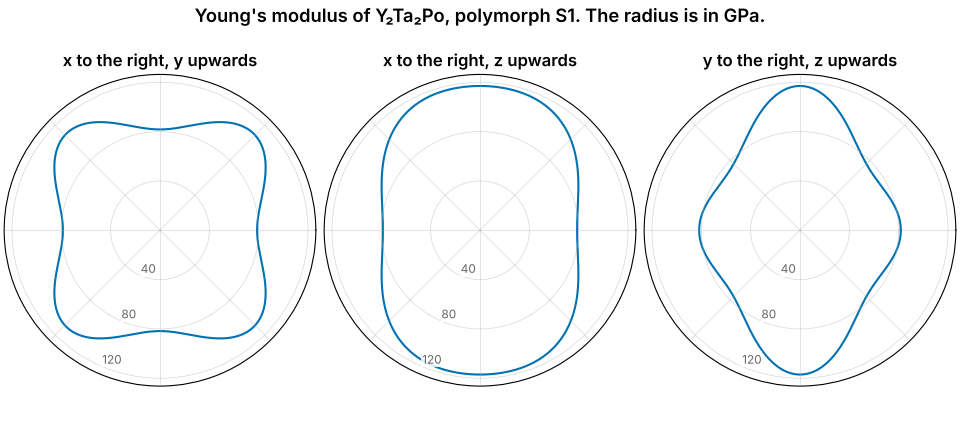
Young's modulus of polymorph S1 along each direction in the three Cartesian planes. An isotropic solid would give three equal circles. Over all directions, in these planes or not, it runs from 74.3 to 117.0 GPa.

### Sound and the Debye temperature

With the standard atomic masses, or that of one of its longest-lived isotopes for an element that has none, the cell's 1497.38 u in 263.90 Å³ make a density ρ of 9.422 g/cm³. In a polycrystal the longitudinal speed is √((K + 4G/3)/ρ) = 3.688 km/s and the transverse √(G/ρ) = 1.974 km/s. With these as v_l and v_t, Debye's mean speed is v = [(2/v_t³ + 1/v_l³)/3]^(−1/3) = 2.205 km/s. Averaging the single crystal's own 1/v³ over directions gives 2.195 km/s instead. With 10 atoms in the cell, Debye's wave number is k_D = (6π² N/V)^(1/3) = 1.3092 per Å, and the Debye temperature is ħ k_D v/k_B = 220 K. It governs the lattice's heat capacity at low temperatures, and ignores the optical branches.

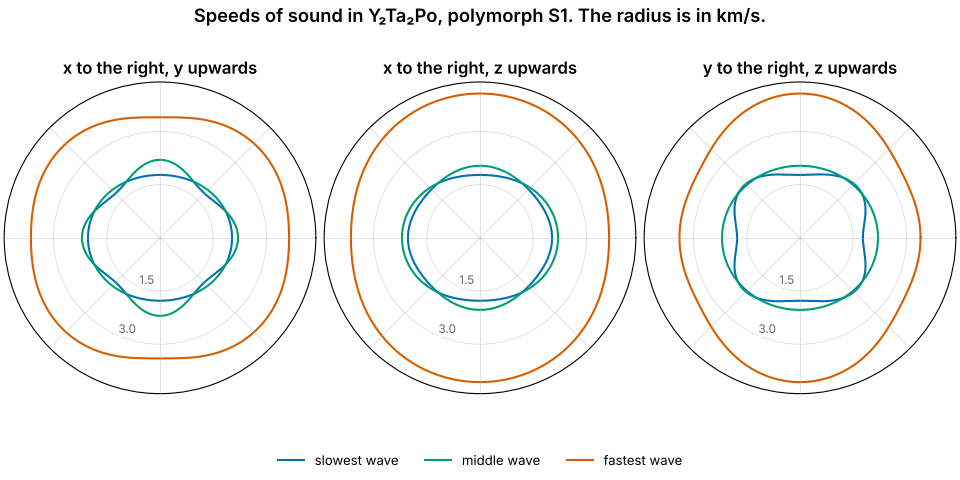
The phase speeds of the three sound waves of polymorph S1 along each direction in the three Cartesian planes. In these planes the slowest falls to 1.77 km/s, and the fastest reaches 4.07 km/s.

For error bars, the working above was repeated on 1,000 tensors. In each, every independent constant was shifted by a Gaussian draw with a standard deviation of 0.74 GPa. The noise in the pressure, 0.07 GPa, was drawn once for all the constants whose indices are both at most 3, and separately for each that has one such index. Half the range that holds the middle 68% of the results gives K = 79.2 ± 0.3 GPa, G = 36.7 ± 0.3 GPa, a Young's modulus of 95.4 ± 0.7 GPa, a Poisson's ratio of 0.299 ± 0.002, a longitudinal speed of 3.69 ± 0.01 km/s, a transverse speed of 1.97 ± 0.01 km/s and a Debye temperature of 220 ± 1 K. These leave out the uncertainty of Hill's mean itself, which the bounds put within ±1.3 GPa for K and ±0.9 GPa for G.

### Films

A film that is held to a substrate has an equal strain e in its plane and no stress on its faces. Its energy per volume is M e², where M is the plane's biaxial modulus, and its strain along the normal is proportional to e. The tensor gives these for the low-index planes:

| plane | biaxial modulus (GPa) | normal strain over e | energy at a misfit of 2% (meV/atom) |
| --- | --- | --- | --- |
| (1 0 0) | 109.6 | -1.01 | 7.2 |
| (0 1 0) | 164.7 | -0.90 | 10.9 |
| (0 0 1) | 135.6 | -0.70 | 8.9 |
| (1 1 0) | 113.3 | -0.98 | 7.5 |
| (1 0 1) | 123.4 | -0.87 | 8.1 |
| (0 1 1) | 130.0 | -0.79 | 8.6 |
| (1 1 1) | 125.1 | -0.86 | 8.2 |

### How far to trust it

These are the constants of a perfect crystal at 0 K without vibrations. Warming usually softens a crystal, and pores soften a polycrystal much more. No error bar here covers the functional's own error.
